# Growing a film: the amorphous limit and substrates: Al3Co2Cu9B2P2Cl36, polymorph F2

The nominal charges in Al3Co2Cu9B2P2Cl36 are Al +3, Co +3, Cu +1, B +3, P +3 and Cl -1.

Five copies of S1, of 108 atoms each, were melted in the learned potential at 1600 K, which is superheated and no melting point, and held there for 8 ps. Each liquid was relaxed as it stood, and also cooled from 1200 to 320 K at 27.5 K/ps and then relaxed.

To melt it, the crystal was expanded and heated in steps. The slowest element's mean square displacement in each step, as the median of the five, and then in each held liquid over its second half:
```
1200 K  2.27 Å²
1600 K  5.46 Å²
in the liquids: 6.0 7.8 6.3 8.7 8.4 Å²
```

Energies in meV/atom at 0 K. Strongest Bragg peak (S1 has 0.88; above 0.5 not counted as a glass). Share of the nominal anions bonded to another one.
```
melt  quench   E - E(S1)  V/V(S1)  Bragg peak  paired anions
   1  at once      +37.6     1.17        0.22           0.00
   2  at once      +38.6     1.11        0.21           0.00
   3  at once      +43.0     1.16        0.17           0.00
   4  at once      +34.5     1.17        0.12           0.00
   5  at once      +31.3     1.13        0.26           0.00
   1  cooled       +28.5     1.16        0.16           0.00
   2  cooled       +28.3     1.14        0.12           0.00
   3  cooled       +30.9     1.20        0.19           0.00
   4  cooled       +30.9     1.17        0.14           0.00
   5  cooled       +32.2     1.13        0.15           0.00
at once: 5 glasses, lowest +31.3, mean +37.0, standard deviation 4.4
cooled: 5 glasses, lowest +28.3, mean +30.2, standard deviation 1.7
```

The samples are small and were cooled in picoseconds, so a real amorphous film would lie lower, and the limit is an upper bound. The standard deviation is between melts, and leaves out the error of the potential. Only lattices were compared, with nothing calculated of the interface or of reactions at it. Matches in large cells often arise by chance.

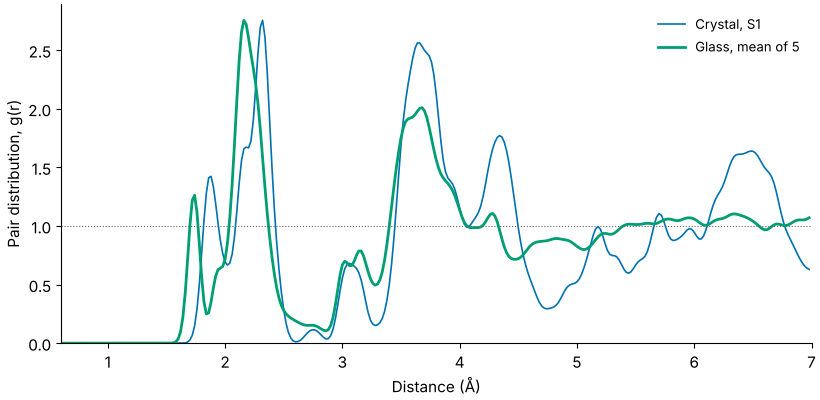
The pair distribution of all atoms in S1 and in the cooled glasses, broadened by 0.05 Å.

Each close polymorph's matches follow. Planes are indexed in the conventional cell on the first line, and a positive strain stretches the film.

```
F2: P1, a b c 11.376 11.557 11.813, angles 65.3 67.1 67.6, from DFT, at this ordering's positions with shared sites taken as one
substrates that match: 0 of 29
```

```
F1: P1, a b c 11.417 11.465 11.621, angles 68.9 66.0 66.3, from DFT, at this ordering's positions with shared sites taken as one
substrates that match: 0 of 29
```

```
S399: P1, a b c 11.467 11.583 11.756, angles 67.9 65.9 68.3, from DFT
substrates that match: 0 of 29
```

```
F3: P1, a b c 11.398 11.525 11.800, angles 67.7 65.7 66.9, from DFT, at this ordering's positions with shared sites taken as one
substrates that match: 0 of 29
```

```
S647: P1, a b c 11.489 11.566 11.847, angles 64.4 68.2 68.9, from DFT
substrates that match: 0 of 29
```

```
S186: P1, a b c 11.373 11.561 11.710, angles 65.3 69.0 66.6, from DFT
substrates that match: 0 of 29
```

```
S166: P1, a b c 11.616 11.733 11.901, angles 67.5 62.6 66.1, from DFT
substrates that match: 0 of 29
```

```
S844: P1, a b c 11.576 11.894 12.205, angles 64.4 65.2 67.9, from DFT
substrates that match: 0 of 29
```

```
S739: P1, a b c 11.463 11.792 11.873, angles 69.0 68.1 70.0, from DFT
substrates that match: 0 of 29
```

```
S476: P1, a b c 11.133 11.472 12.443, angles 75.2 64.4 68.5, from DFT
substrates that match: 0 of 29
```

```
S356: P1, a b c 11.337 11.471 11.633, angles 68.0 65.8 68.6, from DFT
substrates that match: 0 of 29
```

```
S369: P1, a b c 11.284 11.596 11.775, angles 75.3 68.0 68.0, from DFT
substrates that match: 0 of 29
```

```
S1177: P1, a b c 11.680 12.458 12.468, angles 95.3 114.6 117.4, from DFT
substrates that match: 0 of 29
```

```
S2029: P1, a b c 9.622 10.308 15.181, angles 96.7 105.8 109.2, from DFT
substrates that match: 0 of 29
```
